# Polymorphs under pressure: YbVPSe2NO13, polymorph F3

DFT here is VASP in r²SCAN+rVV10.

The nominal charges in YbVPSe2NO13 are Yb +3, V +5, P +5, Se +4, N +5 and O -2.

## The polymorphs of YbVPSe2NO13 under pressure

Pressure favours the denser polymorph, since its free energy rises at a rate equal to its volume. All are counted from F3, which has the lowest free energy at 300 K among those calculated in DFT, though it need not have the lowest static energy. To first order, one that lies ΔF above it and differs in volume by ΔV overtakes it at P = −ΔF/ΔV, where one GPa times one Å³ is 6.2415 meV. The static energy ΔE gives a second estimate, without vibrations or the orderings' entropy.

No new runs are needed for this. A static energy is that of the polymorph's lowest state, as it was relaxed for the ranking in r²SCAN+rVV10 without a U and with spins started parallel, with no spin–orbit coupling, and a volume is the mean over its states by their shares at 300 K. The free energies are those of the polymorphs' ranking, which adds the learned potential's harmonic vibrations and the orderings' entropy to DFT's energies. A relaxation settles a volume only roughly, so a ΔV within a chosen 0.5%, here 0.068 Å³/atom, is taken to leave the crossing unresolved.

| polymorph | volume (Å³/atom) | ΔV (Å³/atom) | ΔF at 300 K (meV/atom) | static ΔE (meV/atom) | crossing at 300 K (GPa) | static crossing (GPa) |
| --- | --- | --- | --- | --- | --- | --- |
| F3 | 13.544 | 0.000 | 0.00 | 0.00 | — | — |
| F1 | 13.569 | +0.025 | +1.31 | +3.98 | unresolved | unresolved |
| F2 | 13.098 | -0.446 | +1.94 | +1.98 | 0.70 | 0.71 |
| S15 | 12.121 | -1.423 | +3.89 | +0.36 | 0.44 | 0.04 |
| S8 | 13.742 | +0.198 | +5.92 | +6.84 | none | none |
| S19 | 14.398 | +0.854 | +5.96 | +9.04 | none | none |
| S16 | 13.731 | +0.187 | +6.40 | +7.26 | none | none |
| S18 | 14.473 | +0.929 | +7.02 | +10.30 | none | none |
| S10 | 13.841 | +0.297 | +7.12 | +8.38 | none | none |
| S11 | 13.814 | +0.270 | +7.92 | +8.09 | none | none |
| S329 | 16.568 | +3.024 | +33.24 | +36.10 | none | none |
| S160 | 13.165 | -0.379 | +40.38 | +44.94 | above 6.8 | above 6.8 |
| S638 | 13.096 | -0.448 | +55.58 | +57.09 | above 6.8 | above 6.8 |

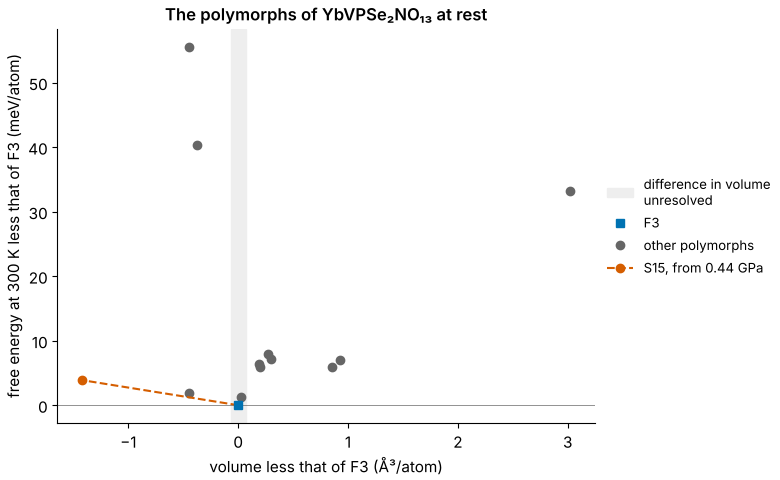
Each polymorph's free energy at 300 K against its static volume, both counted from those of F3. Pressure favours the points to the left. A dashed line leads to each polymorph that takes over, and its steepness is proportional to the pressure at which it does.

First order neglects that two polymorphs may compress differently, so it holds only at a pressure that is small beside the bulk modulus. That of F3 is 33.8 GPa, and the order is followed to a fifth of it, 6.8 GPa. At 300 K, S15 takes over from F3 at 3.89/(1.423 × 6.2415) = 0.44 GPa. Moving their difference in volume by 0.068 either way makes that 0.42 to 0.46 GPa, and each meV per atom of error in their free energies moves it by 0.11 GPa.

### How far to trust it

The thermal terms are the learned potential's and harmonic, which is poor for a polymorph with soft modes, and nothing here measures their error. The volumes are static ones at rest, so thermal expansion is left out. Only polymorphs that were calculated in DFT are compared, so a denser one that is high at rest would be missed, and so would decomposition into other compounds. The first-order comparison has no U, whose effect on that order wasn't calculated.

Further known sources of error: an incomplete relaxation.
